# Inelastic neutron scattering: KRb3Ca6Au2F18, polymorph F1

The nominal charges in KRb3Ca6Au2F18 are K +1, Rb +1, Ca +2, Au +1 and F -1.

The phonons here are calculated in the learned interatomic potential that was used for the structure search.

A neutron that creates a phonon loses that phonon's energy, so the scattering at each momentum transfer Q maps the spectrum. For one mode of angular frequency ω and eigenvector e, the strength is |Σ b·exp(−Q·U·Q/2)·(Q·e)/√m|²·(n + 1)·ħ/(2ω). Σ runs over the primitive cell's N atoms, b is the natural element's coherent scattering length in pymatgen's table, U the atom's mean square displacement, m its mass and n the mode's occupation. The dynamical matrix is taken at Q with the atoms' positions in its phases, so e already holds the phase factor through which the atoms interfere. S(Q, E) is the sum of the strengths in an energy bin, averaged over the directions of Q, and divided by N and by the bin's width. Modes under 0.1 THz are left out.

Polymorph F1 is an ensemble of orderings. This covers ordering F1-1 (P2_1, 60 atoms) and ordering F1-10 (P1, 60 atoms), which stand for 82% and 13% of its weight at 300 K, each for itself and for any uncalculated orderings that are assigned to it.

## Ordering F1-1

The phonons are the learned potential's, from a supercell of 2400 atoms. In each of 40 shells of Q, 0.25 1/Å thick, 100 vectors were drawn at random. The table gives S(Q, E) in thousandths of fm² per meV and atom, averaged over ranges of Q in 1/Å. Empty rows are skipped. Below the optical modes the scattering comes from few of the vectors, and is the least sure. Warming fills the low modes, but its thermal factor also weakens every one-phonon line, so the warm spectrum can lie under the cold one at high energies.

| Energy (meV) | 20 K, Q 0 to 2 | 20 K, Q 2 to 4 | 20 K, Q 4 to 6 | 20 K, Q 6 to 8 | 20 K, Q 8 to 10 | 300 K, Q 2 to 10 |
| --- | --- | --- | --- | --- | --- | --- |
| 0.0 to 1.8 | 0.2 | 5.0 | 34.6 | 30.0 | 32.4 | 164.8 |
| 1.8 to 3.6 | 2.2 | 26.7 | 58.9 | 102.1 | 164.7 | 285.6 |
| 3.6 to 5.4 | 5.4 | 46.8 | 125.9 | 211.5 | 311.3 | 412.8 |
| 5.4 to 7.2 | 2.8 | 44.9 | 104.7 | 194.9 | 276.5 | 332.1 |
| 7.2 to 9.0 | 2.0 | 32.2 | 76.0 | 142.2 | 203.8 | 208.2 |
| 9.0 to 10.8 | 2.4 | 36.7 | 85.9 | 156.2 | 229.1 | 202.5 |
| 10.8 to 12.5 | 2.5 | 37.8 | 88.2 | 157.4 | 232.7 | 183.9 |
| 12.5 to 14.3 | 2.4 | 30.8 | 71.0 | 134.0 | 198.6 | 138.6 |
| 14.3 to 16.1 | 2.6 | 30.8 | 69.6 | 125.9 | 175.6 | 115.2 |
| 16.1 to 17.9 | 2.8 | 32.3 | 74.3 | 132.5 | 196.1 | 121.8 |
| 17.9 to 19.7 | 2.4 | 24.5 | 56.4 | 95.3 | 142.1 | 83.9 |
| 19.7 to 21.5 | 2.4 | 22.5 | 51.9 | 90.8 | 136.6 | 73.5 |
| 21.5 to 23.3 | 2.8 | 22.2 | 56.7 | 97.7 | 133.0 | 69.9 |
| 23.3 to 25.1 | 2.3 | 20.6 | 50.7 | 88.4 | 125.5 | 65.1 |
| 25.1 to 26.9 | 2.6 | 21.4 | 52.6 | 90.3 | 128.3 | 63.5 |
| 26.9 to 28.7 | 2.7 | 22.3 | 55.1 | 98.4 | 137.2 | 64.1 |
| 28.7 to 30.5 | 2.8 | 21.3 | 52.3 | 91.3 | 132.5 | 63.2 |
| 30.5 to 32.3 | 2.5 | 18.2 | 45.5 | 82.6 | 118.4 | 54.1 |
| 32.3 to 34.1 | 2.2 | 16.0 | 41.9 | 73.1 | 105.6 | 47.3 |
| 34.1 to 35.9 | 2.4 | 15.8 | 40.4 | 69.8 | 102.3 | 44.9 |
| 35.9 to 37.6 | 2.6 | 15.9 | 41.0 | 73.6 | 103.7 | 46.4 |
| 37.6 to 39.4 | 2.5 | 12.0 | 34.3 | 60.4 | 84.6 | 37.9 |
| 39.4 to 41.2 | 2.6 | 10.8 | 30.8 | 53.7 | 77.0 | 33.6 |
| 41.2 to 43.0 | 2.8 | 10.4 | 31.2 | 53.5 | 77.6 | 33.9 |
| 43.0 to 44.8 | 2.0 | 7.1 | 21.7 | 35.6 | 50.1 | 22.1 |
| 44.8 to 46.6 | 2.2 | 7.4 | 23.3 | 40.7 | 58.1 | 25.1 |
| 46.6 to 48.4 | 1.3 | 5.4 | 14.3 | 23.3 | 33.2 | 14.3 |
| 48.4 to 50.2 | 1.3 | 4.9 | 12.5 | 23.3 | 34.4 | 14.0 |
| 50.2 to 52.0 | 0.9 | 3.6 | 8.3 | 15.0 | 22.3 | 9.1 |
| 52.0 to 53.8 | 0.6 | 2.5 | 5.9 | 12.0 | 16.6 | 6.7 |
| 53.8 to 55.6 | 0.3 | 1.6 | 4.2 | 7.6 | 9.6 | 4.2 |
| 55.6 to 57.4 | 0.2 | 1.3 | 4.5 | 6.3 | 9.3 | 3.1 |
| 57.4 to 59.2 | 0.3 | 1.8 | 4.4 | 8.8 | 13.2 | 3.8 |
| 59.2 to 60.9 | 0.2 | 1.6 | 4.6 | 7.0 | 10.2 | 2.7 |
| 60.9 to 62.7 | 0.2 | 1.2 | 2.7 | 5.0 | 7.9 | 1.9 |
| 62.7 to 64.5 | 0.5 | 2.6 | 6.3 | 10.6 | 15.2 | 4.6 |
| 64.5 to 66.3 | 0.4 | 2.1 | 5.3 | 9.1 | 12.9 | 3.3 |
| 66.3 to 68.1 | 0.2 | 0.8 | 2.2 | 3.2 | 5.3 | 1.3 |
| 68.1 to 69.9 | 0.1 | 0.3 | 0.7 | 1.1 | 2.1 | 0.5 |

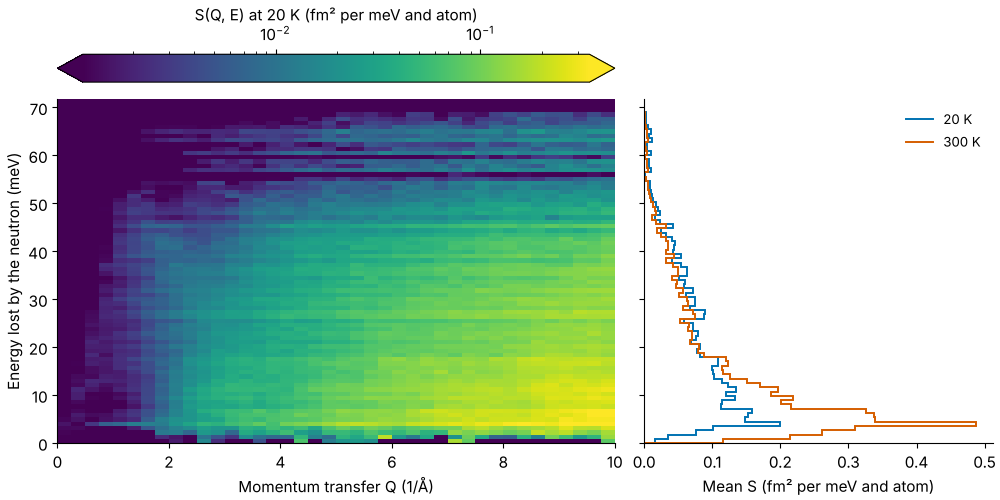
The coherent one-phonon scattering by a powder of ordering F1-1 at 20 K (left, on a logarithmic scale), and its mean over Q from 2 to 10 1/Å at two temperatures (right). The speckle comes from sampling 100 vectors in each shell of Q.

These are the peaks of the mean spectrum at 20 K. A peak is a bin, 0.90 meV wide, that stands over three combined standard errors above the dip between it and any higher one. The search starts after the first bin that lies wholly above 0.1 THz, and at most the ten highest are listed.

| Energy (meV) | THz | S (fm² per meV and atom) | Standard error of S over ten batches of directions |
| --- | --- | --- | --- |
| 4.0 | 0.98 | 0.1991 | ±0.0054 |
| 9.4 | 2.28 | 0.1335 | ±0.0014 |
| 11.2 | 2.71 | 0.1346 | ±0.0015 |
| 16.6 | 4.01 | 0.1090 | ±0.0015 |
| 22.9 | 5.53 | 0.0785 | ±0.0010 |
| 27.3 | 6.61 | 0.0893 | ±0.0008 |
| 30.0 | 7.26 | 0.0745 | ±0.0010 |
| 31.8 | 7.69 | 0.0715 | ±0.0009 |
| 35.4 | 8.56 | 0.0628 | ±0.0010 |
| 39.0 | 9.43 | 0.0546 | ±0.0011 |

## Ordering F1-10

The phonons are the learned potential's, from a supercell of 2760 atoms. In each of 40 shells of Q, 0.25 1/Å thick, 100 vectors were drawn at random. The table gives S(Q, E) in thousandths of fm² per meV and atom, averaged over ranges of Q in 1/Å. Empty rows are skipped. Below the optical modes the scattering comes from few of the vectors, and is the least sure. Warming fills the low modes, but its thermal factor also weakens every one-phonon line, so the warm spectrum can lie under the cold one at high energies.

| Energy (meV) | 20 K, Q 0 to 2 | 20 K, Q 2 to 4 | 20 K, Q 4 to 6 | 20 K, Q 6 to 8 | 20 K, Q 8 to 10 | 300 K, Q 2 to 10 |
| --- | --- | --- | --- | --- | --- | --- |
| 0.0 to 1.8 | 0.3 | 6.6 | 20.1 | 23.4 | 27.5 | 120.2 |
| 1.8 to 3.6 | 2.9 | 35.3 | 78.5 | 140.0 | 202.0 | 351.4 |
| 3.6 to 5.4 | 5.3 | 46.6 | 115.4 | 198.8 | 287.9 | 380.9 |
| 5.4 to 7.2 | 3.1 | 48.5 | 107.6 | 207.6 | 291.5 | 336.1 |
| 7.2 to 9.0 | 2.1 | 34.1 | 77.4 | 146.0 | 208.4 | 203.5 |
| 9.0 to 10.8 | 2.3 | 33.6 | 78.9 | 143.8 | 208.7 | 179.2 |
| 10.8 to 12.6 | 2.5 | 34.4 | 80.2 | 144.1 | 219.5 | 167.0 |
| 12.6 to 14.4 | 2.3 | 31.0 | 71.9 | 131.8 | 186.1 | 132.1 |
| 14.4 to 16.2 | 2.6 | 31.8 | 69.8 | 126.3 | 184.2 | 118.4 |
| 16.2 to 18.0 | 2.8 | 31.5 | 74.4 | 131.7 | 190.3 | 118.0 |
| 18.0 to 19.8 | 2.4 | 24.4 | 55.7 | 99.3 | 151.2 | 85.2 |
| 19.8 to 21.6 | 2.7 | 23.9 | 55.1 | 96.3 | 146.6 | 75.2 |
| 21.6 to 23.4 | 2.7 | 23.3 | 56.5 | 98.6 | 145.1 | 72.4 |
| 23.4 to 25.2 | 2.1 | 19.3 | 45.0 | 78.2 | 117.3 | 58.9 |
| 25.2 to 27.0 | 2.4 | 21.2 | 51.2 | 90.2 | 126.5 | 61.8 |
| 27.0 to 28.8 | 2.7 | 22.1 | 55.2 | 97.3 | 139.6 | 63.6 |
| 28.8 to 30.6 | 2.7 | 20.5 | 52.0 | 92.4 | 131.5 | 62.6 |
| 30.6 to 32.4 | 2.6 | 20.0 | 50.3 | 87.0 | 124.1 | 56.9 |
| 32.4 to 34.2 | 2.2 | 16.1 | 40.9 | 69.0 | 98.0 | 44.6 |
| 34.2 to 36.0 | 2.3 | 15.4 | 38.6 | 67.6 | 97.4 | 43.0 |
| 36.0 to 37.8 | 2.5 | 14.0 | 39.7 | 67.9 | 94.0 | 42.3 |
| 37.8 to 39.6 | 2.8 | 12.3 | 36.3 | 60.5 | 87.2 | 38.5 |
| 39.6 to 41.4 | 2.5 | 10.7 | 31.0 | 53.6 | 75.6 | 33.0 |
| 41.4 to 43.3 | 2.9 | 11.1 | 31.5 | 54.6 | 75.6 | 33.6 |
| 43.3 to 45.1 | 2.3 | 7.7 | 23.4 | 40.4 | 57.5 | 24.5 |
| 45.1 to 46.9 | 1.9 | 6.4 | 20.5 | 35.8 | 48.6 | 21.4 |
| 46.9 to 48.7 | 1.4 | 5.1 | 13.8 | 23.5 | 33.0 | 14.0 |
| 48.7 to 50.5 | 1.3 | 4.8 | 12.0 | 22.3 | 32.7 | 13.2 |
| 50.5 to 52.3 | 0.8 | 3.3 | 8.6 | 14.8 | 21.4 | 8.8 |
| 52.3 to 54.1 | 0.4 | 1.8 | 5.0 | 9.2 | 12.3 | 5.1 |
| 54.1 to 55.9 | 0.3 | 1.2 | 3.6 | 6.6 | 8.9 | 3.7 |
| 55.9 to 57.7 | 0.1 | 0.6 | 1.4 | 2.6 | 3.5 | 1.1 |
| 57.7 to 59.5 | 0.3 | 1.8 | 5.1 | 8.8 | 11.7 | 3.7 |
| 59.5 to 61.3 | 0.3 | 2.1 | 5.8 | 9.8 | 13.9 | 3.7 |
| 61.3 to 63.1 | 0.2 | 1.1 | 3.0 | 5.7 | 8.2 | 2.0 |
| 63.1 to 64.9 | 0.3 | 1.9 | 5.4 | 8.7 | 13.9 | 3.8 |
| 64.9 to 66.7 | 0.5 | 2.5 | 6.6 | 11.3 | 17.9 | 4.3 |
| 66.7 to 68.5 | 0.2 | 0.8 | 1.9 | 3.6 | 5.7 | 1.3 |
| 68.5 to 70.3 | 0.0 | 0.3 | 0.5 | 1.0 | 1.8 | 0.4 |

These are the peaks of the mean spectrum at 20 K. A peak is a bin, 0.90 meV wide, that stands over three combined standard errors above the dip between it and any higher one. The search starts after the first bin that lies wholly above 0.1 THz, and at most the ten highest are listed.

| Energy (meV) | THz | S (fm² per meV and atom) | Standard error of S over ten batches of directions |
| --- | --- | --- | --- |
| 4.1 | 0.98 | 0.1740 | ±0.0032 |
| 5.9 | 1.42 | 0.1724 | ±0.0026 |
| 8.6 | 2.07 | 0.1313 | ±0.0020 |
| 11.3 | 2.72 | 0.1319 | ±0.0016 |
| 16.7 | 4.03 | 0.1083 | ±0.0012 |
| 22.1 | 5.34 | 0.0823 | ±0.0005 |
| 27.5 | 6.65 | 0.0910 | ±0.0008 |
| 29.3 | 7.08 | 0.0778 | ±0.0007 |
| 36.5 | 8.82 | 0.0604 | ±0.0009 |
| 41.9 | 10.13 | 0.0487 | ±0.0009 |

## Limits

As a test, six supercells were drawn from the harmonic phonons' own distribution of displacements, with zero-point motion. This is the rms force that the harmonic constants miss in them, as a share of the whole, at the first of 100, 300 and 600 K where it passes 40%. The test's supercell is smaller than the phonons', and has harmonic constants of its own. A large share need not shift an element's mean frequency much.

| T (K) | All atoms of ordering F1-1 | F | K | Ca | Rb | Au |
| --- | --- | --- | --- | --- | --- | --- |
| 300 | 38% | 38% | 75% | 36% | 34% | 28% |
| 600 | 52% | 52% | 69% | 55% | 47% | 35% |

| T (K) | All atoms of ordering F1-10 | F | K | Ca | Rb | Au |
| --- | --- | --- | --- | --- | --- | --- |
| 300 | 33% | 33% | 42% | 35% | 33% | 28% |
| 600 | 47% | 48% | 59% | 46% | 54% | 34% |

The bars cover the sampling alone. Incoherent scattering, absorption, scattering by several phonons and the modes' widths are left out, as is which Q and E an instrument can reach. In ordering F1-1 52% of the rms force at 600 K isn't harmonic, so its values at that temperature and above are rough. For K in ordering F1-1 75% of the rms force isn't harmonic at 300 K, so that element's motion is rough from there. In ordering F1-10 47% of the rms force at 600 K isn't harmonic, so its values at that temperature and above are rough. For K in ordering F1-10 42% of the rms force isn't harmonic at 300 K, so that element's motion is rough from there. No separate long-range electric term is added to the phonons, so the splitting of longitudinal from transverse optical modes is missing at Γ and rough near it.
